# Photoelasticity: Li5H2NO2, polymorph S26

The nominal charges in Li5H2NO2 are Li +1, H +1, N -3 and O -2.

The modes are from r²SCAN+rVV10, and the response to a field from r²SCAN, in our DFT code.

A strain changes the refractive indices. The photoelastic tensor p is the slope of the inverse of ε∞ against the strain.

The relaxed cell was strained in each of the six ways, in both senses, with the atoms held at their fractional places. The stress in GPa, positive in tension, and the forces in eV/Å are from r²SCAN+rVV10 on a mesh of 6×4×2 k-points. ε∞ is from r²SCAN on a mesh of 5×3×2. Shears are engineering strains, and tensors are listed as xx, yy, zz, yz, xz and xy. Our DFT code returned:

```
strain xx +1%
stress 2.1813 0.3217 0.3203 0.0006 -0.0006 0.0116
ε∞ 2.721755 2.769483 2.760737 -0.000140 -0.000139 0.000958
H1 -0.01737 -0.00135 0.00858
H2 0.22671 -0.06711 0.11555
H3 0.19070 -0.07150 -0.09507
H4 -0.11143 -0.08141 0.06379
H5 -0.34247 -0.10485 -0.04885
H6 0.10873 0.08125 0.06088
H7 0.34366 0.10406 -0.05039
H8 -0.22371 0.06673 0.11573
H9 -0.18827 0.06921 -0.09564
H10 0.07792 -0.05906 0.01986
H11 0.01657 0.00056 0.00956
H12 -0.07758 0.05850 0.02070
Li1 -0.00118 0.00065 -0.00455
Li2 0.00923 0.00033 0.00466
Li3 0.00778 0.00083 -0.00310
Li4 0.00268 -0.00036 0.00647
Li5 0.01329 0.01315 0.00221
Li6 0.00051 -0.00715 0.00583
Li7 0.00113 -0.00018 0.00793
Li8 -0.00790 0.00386 -0.00140
Li9 0.00204 0.00037 0.00534
Li10 -0.00046 -0.00016 0.00363
Li11 0.00087 -0.00076 -0.00429
Li12 0.00007 -0.00019 -0.00960
Li13 -0.00779 -0.00048 -0.00192
Li14 -0.00237 0.00042 0.00798
Li15 -0.01384 -0.01328 0.00236
Li16 0.00022 -0.00009 0.01555
Li17 0.00086 -0.00005 0.00518
Li18 -0.00044 0.00006 -0.00158
Li19 -0.00004 -0.00031 0.01384
Li20 0.00017 -0.00030 0.00402
Li21 0.00034 0.00034 -0.00467
Li22 -0.00879 -0.00015 0.00440
Li23 0.00003 -0.00022 0.01349
Li24 -0.00047 -0.00012 0.00051
Li25 0.00017 -0.00030 0.00283
Li26 -0.00045 0.00754 0.00593
Li27 -0.00191 0.00014 0.00453
Li28 0.00834 -0.00416 -0.00330
Li29 -0.00207 -0.00021 0.00507
Li30 0.00028 0.00034 0.00152
N1 0.00210 0.00040 -0.09813
N2 -0.00238 0.00172 0.17499
N3 0.13169 -0.01055 -0.12091
N4 -0.29264 -0.10968 0.03243
N5 -0.13468 0.01164 -0.12068
N6 0.29175 0.11189 0.03075
O1 0.00055 -0.00088 -0.01070
O2 -0.00160 0.00083 -0.01303
O3 0.00070 0.00047 -0.00959
O4 0.00030 -0.00052 -0.00263
O5 0.00120 0.00517 -0.00950
O6 0.00334 0.00027 -0.01000
O7 -0.00389 -0.00236 -0.00771
O8 0.00075 0.00835 -0.01231
O9 -0.00173 -0.00441 -0.00895
O10 -0.00175 -0.00094 -0.00857
O11 0.00337 0.00165 -0.00651
O12 -0.00081 -0.00764 -0.01253

strain xx -1%
stress -2.2163 -0.3284 -0.3304 0.0002 0.0018 -0.0133
ε∞ 2.717828 2.764018 2.756884 -0.000148 -0.000117 0.000710
H1 0.01801 0.00293 -0.00921
H2 -0.23409 0.07078 -0.12213
H3 -0.19581 0.07544 0.10048
H4 0.11205 0.08452 -0.06599
H5 0.36222 0.11389 0.05231
H6 -0.10911 -0.08396 -0.06326
H7 -0.36221 -0.11212 0.05428
H8 0.23088 -0.06978 -0.12244
H9 0.19263 -0.07328 0.10121
H10 -0.07802 0.06118 -0.01982
H11 -0.01735 -0.00207 -0.00907
H12 0.07841 -0.06039 -0.02032
Li1 0.00082 -0.00048 0.00589
Li2 -0.00872 0.00028 -0.00547
Li3 -0.00698 -0.00039 0.00265
Li4 -0.00257 0.00024 -0.00611
Li5 -0.01284 -0.01225 -0.00216
Li6 -0.00030 0.00660 -0.00492
Li7 -0.00104 0.00027 -0.00703
Li8 0.00797 -0.00336 0.00233
Li9 -0.00186 -0.00058 -0.00438
Li10 0.00032 -0.00004 -0.00283
Li11 -0.00096 0.00037 0.00487
Li12 -0.00016 -0.00041 0.00746
Li13 0.00687 0.00061 0.00215
Li14 0.00230 -0.00055 -0.00712
Li15 0.01254 0.01214 -0.00273
Li16 0.00008 0.00010 -0.01388
Li17 -0.00103 -0.00008 -0.00480
Li18 0.00018 0.00024 0.00331
Li19 0.00007 0.00018 -0.01189
Li20 -0.00020 0.00002 -0.00348
Li21 0.00008 -0.00005 0.00553
Li22 0.00889 -0.00003 -0.00563
Li23 0.00028 -0.00029 -0.01276
Li24 0.00046 0.00016 -0.00052
Li25 0.00014 -0.00022 -0.00419
Li26 0.00041 -0.00662 -0.00465
Li27 0.00168 -0.00024 -0.00401
Li28 -0.00765 0.00349 0.00381
Li29 0.00199 0.00032 -0.00381
Li30 -0.00030 -0.00009 -0.00093
N1 -0.00268 -0.00091 0.10177
N2 0.00296 -0.00268 -0.18455
N3 -0.13749 0.01149 0.12663
N4 0.31115 0.11472 -0.03672
N5 0.14005 -0.01283 0.12726
N6 -0.31211 -0.11655 -0.03444
O1 -0.00049 0.00027 0.00951
O2 0.00142 -0.00035 0.01118
O3 -0.00038 -0.00050 0.00849
O4 0.00067 -0.00028 0.00267
O5 -0.00158 -0.00501 0.00832
O6 -0.00282 -0.00006 0.00835
O7 0.00352 0.00231 0.00597
O8 -0.00096 -0.00826 0.01296
O9 0.00175 0.00471 0.00758
O10 0.00149 0.00066 0.00702
O11 -0.00327 -0.00196 0.00497
O12 0.00073 0.00880 0.01225

strain yy +1%
stress 0.3229 1.8458 0.3348 0.0010 0.0010 -0.0019
ε∞ 2.719981 2.765842 2.760137 -0.000141 -0.000126 0.000832
H1 -0.04537 -0.18331 -0.13173
H2 0.00924 -0.01739 -0.00228
H3 0.02463 -0.01596 -0.01102
H4 -0.06620 -0.06692 0.04135
H5 -0.02603 -0.02151 0.00216
H6 0.06879 0.07064 0.04404
H7 0.02569 0.02118 0.00214
H8 -0.00897 0.01779 -0.00235
H9 -0.02345 0.01499 -0.00987
H10 0.09278 -0.14854 0.08605
H11 0.04398 0.18276 -0.13159
H12 -0.09065 0.14514 0.08596
Li1 -0.00323 0.00155 -0.00710
Li2 0.00428 0.00289 0.00982
Li3 0.00161 -0.00210 0.00185
Li4 0.00233 -0.00137 0.00656
Li5 0.00740 -0.01342 0.00816
Li6 0.00125 -0.00430 0.00549
Li7 0.00094 0.00153 0.00707
Li8 -0.00353 0.00804 -0.00660
Li9 0.00170 -0.00082 0.00517
Li10 -0.00080 -0.00066 0.00481
Li11 0.00263 -0.00168 -0.00757
Li12 -0.00015 -0.00036 -0.00328
Li13 -0.00153 0.00241 0.00293
Li14 -0.00166 0.00149 0.00684
Li15 -0.00797 0.01329 0.00838
Li16 0.00024 0.00010 0.02043
Li17 0.00060 -0.00009 0.00604
Li18 -0.00046 0.00014 0.00086
Li19 -0.00025 0.00022 0.01375
Li20 0.00028 -0.00001 0.00109
Li21 0.00054 -0.00001 -0.00734
Li22 -0.00397 -0.00263 0.00964
Li23 0.00005 -0.00020 0.00583
Li24 -0.00062 -0.00040 0.00076
Li25 0.00013 -0.00023 0.00151
Li26 -0.00124 0.00441 0.00588
Li27 -0.00167 -0.00131 0.00379
Li28 0.00434 -0.00799 -0.00821
Li29 -0.00144 0.00055 0.00558
Li30 0.00044 0.00041 0.00286
N1 -0.00303 -0.00309 -0.05283
N2 -0.00126 0.00026 -0.01694
N3 -0.08935 0.11404 -0.06334
N4 0.03814 0.14263 0.11613
N5 0.08707 -0.11124 -0.06285
N6 -0.03665 -0.14130 0.11658
O1 0.00035 -0.00080 -0.00615
O2 -0.00165 0.00225 -0.00992
O3 0.00053 0.00087 -0.00578
O4 0.00043 -0.00052 -0.00357
O5 -0.00072 0.00275 -0.01189
O6 0.00347 -0.00026 -0.01097
O7 -0.00003 0.00113 -0.01239
O8 -0.00375 0.01176 -0.00926
O9 0.00025 -0.00203 -0.01203
O10 -0.00187 -0.00179 -0.01042
O11 -0.00029 -0.00224 -0.01244
O12 0.00371 -0.01076 -0.00977

strain yy -1%
stress -0.3272 -1.8654 -0.3434 -0.0003 0.0000 0.0028
ε∞ 2.719059 2.768214 2.757478 -0.000146 -0.000130 0.000837
H1 0.04797 0.18939 0.13807
H2 -0.00950 0.01731 0.00334
H3 -0.02532 0.01602 0.01109
H4 0.06734 0.06710 -0.04213
H5 0.02650 0.02128 -0.00355
H6 -0.06988 -0.07050 -0.04528
H7 -0.02490 -0.02008 -0.00325
H8 0.00924 -0.01716 0.00319
H9 0.02354 -0.01534 0.01014
H10 -0.09651 0.15175 -0.08960
H11 -0.04663 -0.18874 0.13904
H12 0.09493 -0.14795 -0.08904
Li1 0.00298 -0.00145 0.00850
Li2 -0.00354 -0.00200 -0.01061
Li3 -0.00074 0.00280 -0.00239
Li4 -0.00223 0.00124 -0.00626
Li5 -0.00670 0.01642 -0.00844
Li6 -0.00088 0.00380 -0.00459
Li7 -0.00079 -0.00147 -0.00608
Li8 0.00348 -0.00765 0.00761
Li9 -0.00158 0.00064 -0.00419
Li10 0.00066 0.00043 -0.00404
Li11 -0.00281 0.00137 0.00824
Li12 0.00007 -0.00023 0.00102
Li13 0.00052 -0.00253 -0.00279
Li14 0.00159 -0.00161 -0.00596
Li15 0.00645 -0.01654 -0.00909
Li16 0.00007 -0.00009 -0.01873
Li17 -0.00076 -0.00005 -0.00576
Li18 0.00021 0.00016 0.00078
Li19 0.00028 -0.00037 -0.01190
Li20 -0.00031 -0.00026 -0.00040
Li21 -0.00012 0.00031 0.00815
Li22 0.00386 0.00216 -0.01086
Li23 0.00025 -0.00030 -0.00499
Li24 0.00059 0.00047 -0.00081
Li25 0.00019 -0.00029 -0.00235
Li26 0.00104 -0.00352 -0.00463
Li27 0.00138 0.00123 -0.00320
Li28 -0.00354 0.00739 0.00880
Li29 0.00142 -0.00046 -0.00435
Li30 -0.00044 -0.00012 -0.00232
N1 0.00264 0.00264 0.05393
N2 0.00166 -0.00106 0.01840
N3 0.09358 -0.11766 0.06498
N4 -0.04157 -0.15031 -0.12260
N5 -0.09178 0.11452 0.06515
N6 0.03809 0.14946 -0.12257
O1 -0.00030 0.00017 0.00475
O2 0.00156 -0.00174 0.00797
O3 -0.00023 -0.00089 0.00455
O4 0.00054 -0.00028 0.00343
O5 0.00035 -0.00229 0.01083
O6 -0.00312 0.00044 0.00936
O7 -0.00031 -0.00149 0.01079
O8 0.00498 -0.01064 0.01011
O9 -0.00024 0.00204 0.01081
O10 0.00168 0.00150 0.00894
O11 0.00038 0.00221 0.01107
O12 -0.00524 0.01087 0.00970

strain zz +1%
stress 0.3228 0.3362 1.8742 0.0008 -0.0001 -0.0198
ε∞ 2.719905 2.768423 2.758506 -0.000143 -0.000121 0.000743
H1 -0.01671 -0.11143 -0.12537
H2 0.08406 -0.00575 0.10583
H3 0.08460 -0.03227 -0.13241
H4 -0.07120 -0.05701 0.13840
H5 0.00008 -0.00256 -0.00760
H6 0.06879 0.05900 0.13659
H7 0.00121 0.00310 -0.00802
H8 -0.08569 0.00628 0.10784
H9 -0.08748 0.03188 -0.13678
H10 0.02744 -0.06771 0.10330
H11 0.01592 0.11259 -0.12631
H12 -0.02846 0.06932 0.10686
Li1 -0.00460 -0.00331 0.01406
Li2 -0.00254 0.00639 -0.02243
Li3 0.00297 0.00469 -0.00248
Li4 0.00187 -0.00131 0.00521
Li5 0.00267 0.01521 -0.02356
Li6 0.00021 -0.00635 0.00716
Li7 0.00152 0.00068 0.00509
Li8 0.00100 0.00378 0.01709
Li9 0.00061 0.00059 0.00531
Li10 -0.00105 0.00002 0.00330
Li11 0.00420 0.00312 0.01350
Li12 -0.00007 -0.00023 -0.02630
Li13 -0.00289 -0.00436 -0.00186
Li14 -0.00122 0.00147 0.00588
Li15 -0.00307 -0.01545 -0.02372
Li16 0.00024 0.00000 -0.00208
Li17 0.00069 -0.00006 0.00445
Li18 -0.00053 0.00016 0.02233
Li19 -0.00027 0.00001 0.00854
Li20 0.00034 -0.00007 0.00051
Li21 0.00056 0.00020 0.00459
Li22 0.00283 -0.00624 -0.02248
Li23 0.00003 -0.00019 -0.00181
Li24 -0.00069 -0.00028 0.00178
Li25 0.00013 -0.00023 -0.01061
Li26 -0.00024 0.00653 0.00738
Li27 -0.00234 -0.00059 0.00398
Li28 -0.00058 -0.00354 0.01712
Li29 -0.00027 -0.00071 0.00528
Li30 0.00068 -0.00001 0.00282
N1 0.00213 -0.00153 -0.18136
N2 0.00290 -0.00030 0.18648
N3 0.05702 0.05401 -0.13063
N4 0.02665 0.11681 0.09269
N5 -0.05382 -0.05690 -0.13127
N6 -0.02767 -0.11754 0.09378
O1 0.00024 -0.00046 -0.00485
O2 -0.00137 0.00260 -0.00950
O3 0.00069 0.00065 -0.00805
O4 0.00038 -0.00048 -0.00635
O5 0.00725 0.00687 -0.01291
O6 0.00194 -0.00190 -0.00984
O7 -0.00241 -0.00099 -0.01036
O8 -0.00468 0.01607 -0.00803
O9 -0.00774 -0.00652 -0.01292
O10 -0.00031 -0.00041 -0.00901
O11 0.00146 0.00001 -0.00983
O12 0.00461 -0.01529 -0.00846

strain zz -1%
stress -0.3278 -0.3420 -1.8947 0.0000 0.0012 0.0209
ε∞ 2.719132 2.765101 2.759565 -0.000145 -0.000135 0.000915
H1 0.01825 0.11696 0.12632
H2 -0.08688 0.00636 -0.10525
H3 -0.08828 0.03383 0.13387
H4 0.07368 0.05965 -0.13992
H5 0.00016 0.00332 0.00600
H6 -0.07100 -0.06131 -0.13839
H7 -0.00020 -0.00298 0.00668
H8 0.08863 -0.00637 -0.10754
H9 0.09079 -0.03376 0.13864
H10 -0.02821 0.07003 -0.10357
H11 -0.01758 -0.11815 0.12843
H12 0.03004 -0.07154 -0.10686
Li1 0.00426 0.00361 -0.01286
Li2 0.00362 -0.00574 0.02269
Li3 -0.00219 -0.00417 0.00196
Li4 -0.00168 0.00123 -0.00447
Li5 -0.00190 -0.01444 0.02396
Li6 0.00022 0.00580 -0.00629
Li7 -0.00140 -0.00057 -0.00344
Li8 -0.00151 -0.00316 -0.01639
Li9 -0.00034 -0.00079 -0.00405
Li10 0.00086 -0.00020 -0.00227
Li11 -0.00433 -0.00364 -0.01299
Li12 -0.00003 -0.00037 0.02421
Li13 0.00197 0.00441 0.00211
Li14 0.00110 -0.00162 -0.00459
Li15 0.00146 0.01445 0.02375
Li16 0.00006 0.00000 0.00637
Li17 -0.00083 -0.00009 -0.00366
Li18 0.00026 0.00014 -0.02101
Li19 0.00029 -0.00016 -0.00551
Li20 -0.00037 -0.00021 0.00053
Li21 -0.00012 0.00009 -0.00421
Li22 -0.00328 0.00601 0.02233
Li23 0.00027 -0.00032 0.00300
Li24 0.00064 0.00033 -0.00178
Li25 0.00018 -0.00029 0.00955
Li26 -0.00003 -0.00560 -0.00614
Li27 0.00204 0.00047 -0.00308
Li28 0.00189 0.00272 -0.01705
Li29 0.00011 0.00082 -0.00372
Li30 -0.00064 0.00025 -0.00221
N1 -0.00277 0.00112 0.18462
N2 -0.00272 -0.00047 -0.18934
N3 -0.05827 -0.05617 0.12975
N4 -0.02918 -0.12455 -0.09374
N5 0.05421 0.05907 0.13118
N6 0.02827 0.12585 -0.09441
O1 -0.00017 -0.00018 0.00287
O2 0.00126 -0.00214 0.00676
O3 -0.00038 -0.00067 0.00620
O4 0.00059 -0.00032 0.00667
O5 -0.00794 -0.00677 0.01103
O6 -0.00148 0.00218 0.00745
O7 0.00199 0.00098 0.00787
O8 0.00601 -0.01655 0.00755
O9 0.00807 0.00690 0.01089
O10 0.00002 0.00007 0.00682
O11 -0.00127 -0.00037 0.00758
O12 -0.00623 0.01701 0.00706

strain yz +2%
stress -0.0075 -0.0268 -0.0285 1.3729 -0.0439 0.0005
ε∞ 2.719755 2.767109 2.759100 0.013555 -0.000404 0.000831
H1 -0.06426 -0.28305 -0.25309
H2 -0.08054 0.05185 -0.04372
H3 0.10331 -0.05791 -0.09303
H4 0.15023 0.14094 -0.16799
H5 -0.03898 -0.02161 -0.03487
H6 0.14285 0.14070 0.16496
H7 -0.03885 -0.02310 0.03442
H8 -0.08093 0.05330 0.04350
H9 0.10456 -0.05676 0.09504
H10 -0.12025 0.20558 -0.19155
H11 -0.06801 -0.30510 0.27114
H12 -0.11247 0.19373 0.18656
Li1 -0.02350 -0.01341 0.00550
Li2 0.02520 0.01404 0.01004
Li3 -0.00004 0.00491 0.01001
Li4 0.00318 0.01385 -0.00223
Li5 -0.00671 0.01044 0.02715
Li6 -0.01274 0.01331 -0.01625
Li7 -0.00247 0.01205 0.00124
Li8 0.02135 -0.00919 0.01370
Li9 0.00447 0.01118 0.00161
Li10 -0.00428 0.01018 0.00084
Li11 -0.02379 -0.01383 -0.00327
Li12 0.02901 -0.01987 -0.00039
Li13 -0.00025 0.00589 -0.00916
Li14 0.00310 0.01345 0.00326
Li15 -0.00713 0.01130 -0.02862
Li16 0.00974 0.02940 0.00034
Li17 -0.00238 0.01292 0.00052
Li18 0.01200 0.01371 0.00159
Li19 0.00427 0.02493 0.00073
Li20 0.00059 0.00034 0.00043
Li21 -0.01341 -0.01144 0.00106
Li22 0.02491 0.01371 -0.01155
Li23 0.00550 0.01426 0.00028
Li24 0.00251 0.00293 -0.00036
Li25 -0.01094 -0.00244 -0.00065
Li26 -0.01318 0.01393 0.01684
Li27 -0.00398 0.00709 -0.00052
Li28 0.02173 -0.01120 -0.01180
Li29 0.00457 0.01150 -0.00062
Li30 -0.00330 0.00675 0.00031
N1 -0.27385 -0.17344 0.00069
N2 -0.22363 0.01272 0.00179
N3 0.20293 -0.18275 0.12681
N4 0.08234 0.26128 0.23288
N5 0.19265 -0.17087 -0.12967
N6 0.08756 0.28388 -0.24757
O1 -0.01371 -0.01276 -0.00134
O2 0.00621 -0.01955 0.00615
O3 -0.00543 -0.01323 0.00161
O4 -0.01100 -0.01566 -0.00016
O5 -0.01710 -0.02579 0.02056
O6 0.01052 -0.02147 -0.00645
O7 -0.00588 -0.02502 0.00171
O8 0.02275 -0.02769 0.04818
O9 -0.01780 -0.02516 -0.02111
O10 0.00538 -0.02197 -0.00215
O11 -0.00337 -0.02561 -0.00567
O12 0.02071 -0.02618 -0.04766

strain yz -2%
stress -0.0083 -0.0294 -0.0302 -1.3722 0.0450 -0.0008
ε∞ 2.719709 2.767116 2.759099 -0.013840 0.000148 0.000814
H1 0.07006 0.30411 0.26843
H2 0.08048 -0.05203 0.04330
H3 -0.10636 0.05835 0.09568
H4 -0.14261 -0.13598 0.16149
H5 0.03887 0.02283 0.03442
H6 -0.15060 -0.14573 -0.17201
H7 0.04022 0.02277 -0.03458
H8 0.08099 -0.05254 -0.04414
H9 -0.10225 0.05613 -0.09225
H10 0.11150 -0.19383 0.18398
H11 0.06225 0.28402 -0.25448
H12 0.12204 -0.20523 -0.19413
Li1 0.02384 0.01340 -0.00278
Li2 -0.02456 -0.01334 -0.01138
Li3 0.00016 -0.00404 -0.00959
Li4 -0.00325 -0.01396 0.00257
Li5 0.00676 -0.01057 -0.02822
Li6 0.01329 -0.01337 0.01666
Li7 0.00258 -0.01206 -0.00037
Li8 -0.02151 0.00911 -0.01228
Li9 -0.00445 -0.01134 -0.00076
Li10 0.00407 -0.01039 0.00021
Li11 0.02300 0.01362 0.00515
Li12 -0.02909 0.01927 -0.00034
Li13 -0.00001 -0.00622 0.01019
Li14 -0.00299 -0.01364 -0.00255
Li15 0.00626 -0.01141 0.02712
Li16 -0.00943 -0.02939 0.00031
Li17 0.00216 -0.01308 -0.00027
Li18 -0.01223 -0.01341 0.00147
Li19 -0.00424 -0.02510 0.00047
Li20 -0.00066 -0.00063 0.00049
Li21 0.01383 0.01174 0.00090
Li22 -0.02491 -0.01400 0.00981
Li23 -0.00519 -0.01479 -0.00001
Li24 -0.00254 -0.00283 0.00078
Li25 0.01126 0.00192 -0.00089
Li26 0.01278 -0.01348 -0.01604
Li27 0.00377 -0.00708 0.00119
Li28 -0.02081 0.01108 0.01288
Li29 -0.00449 -0.01139 0.00180
Li30 0.00340 -0.00648 0.00062
N1 0.27365 0.17335 0.00576
N2 0.22416 -0.01361 0.00099
N3 -0.19277 0.17158 -0.12508
N4 -0.09133 -0.28333 -0.24620
N5 -0.20363 0.18191 0.13252
N6 -0.08067 -0.26125 0.23454
O1 0.01374 0.01215 -0.00021
O2 -0.00607 0.01986 -0.00815
O3 0.00567 0.01314 -0.00267
O4 0.01197 0.01487 0.00037
O5 0.01594 0.02571 -0.02142
O6 -0.01047 0.02179 0.00495
O7 0.00576 0.02502 -0.00325
O8 -0.02016 0.02687 -0.04752
O9 0.01865 0.02568 0.02012
O10 -0.00553 0.02173 0.00066
O11 0.00336 0.02532 0.00435
O12 -0.02362 0.02820 0.04740

strain xz +2%
stress -0.0338 -0.0071 -0.0303 -0.0441 1.4428 0.0028
ε∞ 2.719821 2.767027 2.759101 -0.000559 0.013682 0.000835
H1 -0.05924 -0.07581 -0.04906
H2 0.27303 -0.06003 0.22226
H3 -0.27973 0.10808 0.24986
H4 0.19549 0.15023 -0.20599
H5 -0.11250 -0.00771 -0.07030
H6 0.18188 0.14203 0.19201
H7 -0.11769 -0.00909 0.06882
H8 0.29300 -0.06592 -0.23586
H9 -0.26470 0.09718 -0.24015
H10 0.10877 -0.13152 0.10606
H11 -0.05872 -0.07516 0.04771
H12 0.11370 -0.13800 -0.11214
Li1 -0.01199 -0.02417 -0.00027
Li2 0.00895 0.02668 0.00119
Li3 -0.00395 0.00067 0.00599
Li4 0.01292 0.00289 0.00480
Li5 -0.00424 -0.01751 0.00705
Li6 0.01516 -0.01216 0.00207
Li7 0.01405 -0.00251 0.00383
Li8 -0.00120 0.02020 -0.00778
Li9 0.01142 0.00493 0.00193
Li10 0.00663 -0.00359 -0.00315
Li11 -0.01053 -0.02492 0.00168
Li12 -0.02675 0.03229 -0.00047
Li13 -0.00272 0.00084 -0.00581
Li14 0.01600 0.00264 -0.00278
Li15 -0.00379 -0.01681 -0.00759
Li16 0.02227 0.00750 0.00059
Li17 0.00941 -0.00286 0.00188
Li18 0.00169 0.01863 0.00003
Li19 0.02434 0.00294 0.00008
Li20 0.00753 -0.00045 0.00124
Li21 -0.01090 -0.01386 0.00193
Li22 0.00894 0.02646 -0.00306
Li23 0.02917 0.00390 0.00076
Li24 0.00091 0.00322 -0.00158
Li25 0.00529 0.00037 -0.00080
Li26 0.01476 -0.01213 -0.00188
Li27 0.00810 -0.00338 -0.00496
Li28 -0.00352 0.01944 0.00983
Li29 0.01064 0.00513 -0.00050
Li30 0.00320 -0.00287 0.00321
N1 -0.27298 -0.27378 0.01017
N2 0.45800 -0.22359 -0.00612
N3 -0.32883 0.19768 0.11773
N4 0.13793 0.06711 0.02296
N5 -0.31490 0.19739 -0.10243
N6 0.13367 0.06689 -0.01763
O1 -0.01973 -0.01518 0.00008
O2 -0.02491 0.00682 -0.00525
O3 -0.02065 0.00164 0.00118
O4 -0.00454 -0.00738 0.00016
O5 -0.02164 -0.01652 0.01975
O6 -0.02020 0.01112 0.00518
O7 -0.01868 -0.00974 -0.00613
O8 -0.02666 0.01904 -0.01818
O9 -0.02006 -0.01703 -0.02137
O10 -0.01707 0.00428 -0.00165
O11 -0.01622 -0.00758 0.00243
O12 -0.02757 0.02306 0.01846

strain xz -2%
stress -0.0290 -0.0092 -0.0279 0.0449 -1.4417 0.0013
ε∞ 2.719883 2.767036 2.759095 0.000272 -0.013939 0.000819
H1 0.05937 0.07756 0.04901
H2 -0.29209 0.06566 -0.23350
H3 0.26269 -0.09947 -0.23600
H4 -0.18670 -0.14010 0.19657
H5 0.11409 0.00861 0.06760
H6 -0.19006 -0.15172 -0.20138
H7 0.11711 0.00899 -0.07125
H8 -0.27383 0.06081 0.22407
H9 0.28126 -0.10593 0.25477
H10 -0.11099 0.13716 -0.10945
H11 0.05845 0.07355 -0.04671
H12 -0.11074 0.13248 0.10892
Li1 0.01153 0.02478 0.00257
Li2 -0.00856 -0.02618 -0.00283
Li3 0.00425 -0.00057 -0.00634
Li4 -0.01295 -0.00286 -0.00452
Li5 0.00426 0.01662 -0.00723
Li6 -0.01478 0.01234 -0.00164
Li7 -0.01390 0.00252 -0.00309
Li8 0.00132 -0.01982 0.01001
Li9 -0.01134 -0.00505 -0.00114
Li10 -0.00695 0.00349 0.00390
Li11 0.01050 0.02408 -0.00001
Li12 0.02664 -0.03289 -0.00068
Li13 0.00228 -0.00040 0.00608
Li14 -0.01590 -0.00289 0.00371
Li15 0.00293 0.01747 0.00697
Li16 -0.02196 -0.00750 0.00013
Li17 -0.00961 0.00270 -0.00169
Li18 -0.00194 -0.01833 0.00163
Li19 -0.02430 -0.00308 0.00143
Li20 -0.00758 0.00015 -0.00010
Li21 0.01133 0.01415 0.00005
Li22 -0.00870 -0.02653 0.00097
Li23 -0.02886 -0.00442 0.00139
Li24 -0.00094 -0.00318 0.00188
Li25 -0.00498 -0.00089 -0.00066
Li26 -0.01498 0.01232 0.00263
Li27 -0.00838 0.00336 0.00548
Li28 0.00421 -0.02002 -0.00799
Li29 -0.01061 -0.00510 0.00148
Li30 -0.00302 0.00304 -0.00253
N1 0.27204 0.27317 0.00163
N2 -0.45772 0.22267 -0.01586
N3 0.31357 -0.19769 -0.10865
N4 -0.13873 -0.06992 -0.01816
N5 0.32936 -0.19732 0.11213
N6 -0.13451 -0.06361 0.02295
O1 0.01975 0.01459 -0.00134
O2 0.02483 -0.00664 0.00340
O3 0.02092 -0.00177 -0.00239
O4 0.00552 0.00660 0.00051
O5 0.02096 0.01571 -0.02065
O6 0.02056 -0.01064 -0.00670
O7 0.01834 0.00988 0.00443
O8 0.02783 -0.02176 0.01851
O9 0.02041 0.01830 0.02032
O10 0.01685 -0.00455 0.00029
O11 0.01638 0.00719 -0.00387
O12 0.02611 -0.01910 -0.01904

strain xy +2%
stress -0.0049 -0.0308 -0.0499 0.0010 0.0013 1.3985
ε∞ 2.720158 2.767020 2.758440 -0.000134 -0.000119 0.014182
H1 -0.08504 -0.07911 -0.05017
H2 -0.12519 0.07927 -0.04032
H3 -0.15455 0.07463 0.07782
H4 -0.17538 -0.14974 0.10589
H5 -0.21717 -0.13245 -0.00474
H6 0.17635 0.15328 0.10672
H7 0.21501 0.13125 -0.00524
H8 0.12387 -0.07858 -0.04080
H9 0.14925 -0.07182 0.07578
H10 -0.17664 0.19411 -0.10387
H11 0.08327 0.07613 -0.04749
H12 0.17531 -0.19043 -0.10475
Li1 0.00842 0.00015 -0.02980
Li2 0.00269 0.01202 0.03036
Li3 0.00115 0.00458 -0.00077
Li4 -0.00235 0.00566 0.00317
Li5 0.01802 0.01461 -0.01778
Li6 -0.01678 0.00343 -0.01102
Li7 0.00032 0.00192 -0.00317
Li8 0.01710 -0.01783 0.03504
Li9 0.00076 0.00345 0.00514
Li10 -0.00074 -0.00228 -0.00319
Li11 -0.00849 -0.00129 -0.03011
Li12 0.00006 -0.00038 0.01689
Li13 -0.00117 -0.00393 -0.00065
Li14 0.00289 -0.00424 0.00349
Li15 -0.01847 -0.01515 -0.01795
Li16 0.00002 0.00023 -0.00222
Li17 -0.00021 0.00192 -0.00250
Li18 -0.00036 -0.00079 0.02303
Li19 -0.00020 -0.00060 0.00785
Li20 0.00007 0.00060 0.00152
Li21 0.00048 0.00103 -0.02285
Li22 -0.00255 -0.01183 0.03009
Li23 0.00034 -0.00053 0.00456
Li24 -0.00049 -0.00148 0.00407
Li25 0.00013 -0.00029 -0.00629
Li26 0.01719 -0.00344 -0.01078
Li27 -0.00019 -0.00381 -0.00328
Li28 -0.01680 0.01874 0.03434
Li29 -0.00055 -0.00307 0.00538
Li30 0.00057 0.00161 -0.00273
N1 -0.00030 -0.00420 -0.21403
N2 0.00515 -0.00322 -0.17403
N3 0.03813 -0.13006 0.14837
N4 -0.13175 0.00160 0.04742
N5 -0.03628 0.12634 0.14882
N6 0.13515 0.00350 0.04492
O1 -0.00091 0.00055 -0.01409
O2 0.00297 -0.00300 0.00467
O3 0.00123 0.00103 -0.00629
O4 0.00031 -0.00053 -0.00857
O5 0.01266 0.00265 -0.01517
O6 -0.00170 0.00635 0.00815
O7 -0.00174 -0.00002 -0.00697
O8 0.02976 -0.01672 0.02269
O9 -0.01199 -0.00315 -0.01678
O10 -0.00131 -0.00330 0.00404
O11 0.00037 -0.00089 -0.00467
O12 -0.02966 0.01750 0.02283

strain xy -2%
stress -0.0546 -0.0214 0.0314 -0.0003 -0.0002 -1.3978
ε∞ 2.719518 2.767168 2.759677 -0.000155 -0.000138 -0.012510
H1 0.08643 0.08103 0.05001
H2 0.12298 -0.07903 0.04112
H3 0.15134 -0.07495 -0.07562
H4 0.18100 0.15427 -0.11153
H5 0.22501 0.13384 0.00431
H6 -0.18191 -0.15772 -0.11288
H7 -0.22133 -0.13168 0.00506
H8 -0.12169 0.07884 0.04139
H9 -0.14689 0.07195 -0.07358
H10 0.17144 -0.18600 0.09792
H11 -0.08480 -0.07791 0.04836
H12 -0.16950 0.18280 0.09919
Li1 -0.00799 0.00023 0.03112
Li2 -0.00204 -0.01262 -0.03156
Li3 -0.00088 -0.00431 0.00051
Li4 0.00226 -0.00568 -0.00373
Li5 -0.01813 -0.01393 0.01777
Li6 0.01740 -0.00350 0.01107
Li7 -0.00028 -0.00186 0.00282
Li8 -0.01687 0.01819 -0.03408
Li9 -0.00085 -0.00376 -0.00496
Li10 0.00078 0.00209 0.00339
Li11 0.00767 0.00067 0.03065
Li12 -0.00015 -0.00020 -0.01751
Li13 0.00076 0.00423 0.00093
Li14 -0.00283 0.00398 -0.00357
Li15 0.01775 0.01421 0.01744
Li16 0.00027 -0.00021 0.00060
Li17 -0.00007 -0.00201 0.00193
Li18 0.00018 0.00111 -0.02194
Li19 0.00025 0.00046 -0.00812
Li20 -0.00014 -0.00090 -0.00130
Li21 -0.00010 -0.00075 0.02500
Li22 0.00251 0.01286 -0.03172
Li23 -0.00002 0.00002 -0.00429
Li24 0.00053 0.00155 -0.00410
Li25 0.00018 -0.00024 0.00458
Li26 -0.01762 0.00389 0.01119
Li27 0.00016 0.00370 0.00311
Li28 0.01725 -0.01927 -0.03349
Li29 0.00073 0.00330 -0.00492
Li30 -0.00072 -0.00136 0.00304
N1 -0.00007 0.00394 0.22218
N2 -0.00449 0.00234 0.17311
N3 -0.03395 0.12202 -0.14656
N4 0.13546 -0.00442 -0.04740
N5 0.03158 -0.11865 -0.14630
N6 -0.14104 -0.00036 -0.04436
O1 0.00091 -0.00112 0.01395
O2 -0.00301 0.00341 -0.00481
O3 -0.00095 -0.00110 0.00685
O4 0.00066 -0.00026 0.00868
O5 -0.01307 -0.00251 0.01589
O6 0.00189 -0.00623 -0.00812
O7 0.00185 -0.00037 0.00698
O8 -0.02968 0.01711 -0.02029
O9 0.01207 0.00343 0.01728
O10 0.00123 0.00318 -0.00412
O11 -0.00073 0.00095 0.00479
O12 0.02927 -0.01669 -0.02137
```

For the strain xx, ε∞ xx has the slope (2.721755 − 2.717828)/0.02 = 0.1964. The slope of the inverse is −ε∞⁻¹ (slope) ε∞⁻¹. Here and for the indices, ε∞ is the unstrained one of the permittivity's run, from a mesh of 5×3×2, whose xx, yy, zz, yz, xz and xy are 2.7199, 2.7672, 2.7587, 0.0000, 0.0000, 0.0012. With the light's pairs xx, yy, zz, yz, xz and xy as rows and the strains as columns, and averaged over the symmetry, p with the atoms held is:

```
-0.027  -0.006  -0.005   0.000   0.000  -0.002
-0.036   0.015  -0.022   0.000   0.000   0.001
-0.025  -0.017   0.007   0.000   0.000   0.004
 0.000   0.000   0.000  -0.090   0.003   0.000
 0.000   0.000   0.000   0.002  -0.092   0.000
-0.002   0.000   0.001   0.000   0.000  -0.089
```

The strain's forces shift the atoms by the inverse of the force constants times those forces, and the Raman tensors turn the shifts into a further change of ε∞, 4π/V times their product. That adds:

```
 0.057   0.071   0.077   0.001   0.000  -0.007
 0.075   0.003   0.107  -0.001   0.000   0.010
 0.050   0.039   0.092   0.001   0.000   0.001
-0.001   0.000   0.000   0.018   0.008   0.000
 0.000   0.000   0.000  -0.001   0.056   0.000
-0.002   0.002   0.002   0.000   0.000   0.033
```

So the whole tensor is:

```
 0.031   0.065   0.071   0.001   0.000  -0.010
 0.039   0.018   0.085  -0.001   0.000   0.010
 0.025   0.022   0.099   0.001   0.000   0.005
-0.001   0.000   0.000  -0.072   0.011   0.000
 0.000   0.000   0.000   0.001  -0.036   0.000
-0.004   0.002   0.003   0.000   0.000  -0.056
```

The strain xz was repeated from a mesh of 6×4×2, which returned these values of ε∞ for its two senses:

```
2.720284 2.767536 2.759155 -0.000487 0.013774 0.001131
2.720342 2.767567 2.759161 0.000338 -0.013882 0.001110
```

Its largest entry is p₃₃ = 0.099. The tests of the frequencies move the ions' part by up to 0.0006, and the Raman tensors' error by up to 0.0012. That repeat moves its column by up to 0.0001. In quadrature, and rounded up, that is ±0.002. The cutoff and the size of the strains weren't tested.

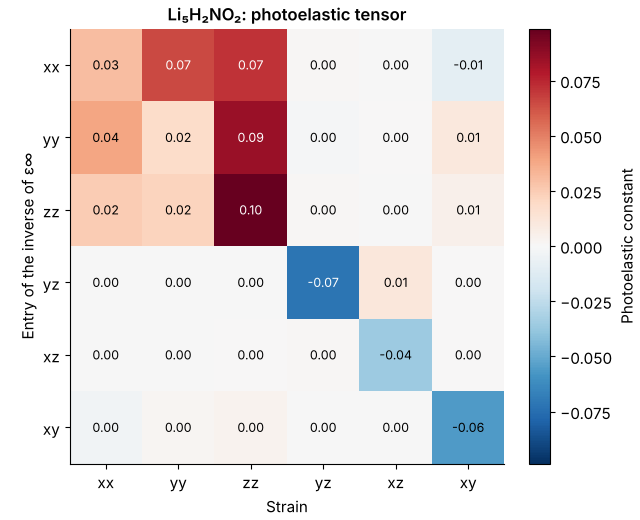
The photoelastic constants of polymorph S26 of Li5H2NO2, with the atoms free: the change of each entry of the inverse of ε∞ for each strain.

The same stresses and forces give the elastic constants in GPa, with the atoms free:

```
157.9   24.0   17.1    0.0    0.1    0.2
 24.0  152.9   22.9   -0.1    0.0    0.8
 17.1   22.9  107.4    0.1   -0.1   -4.9
  0.0   -0.1    0.1   26.6   -3.1    0.1
  0.1    0.0   -0.1   -3.1   34.5   -0.1
  0.2    0.8   -4.9    0.1   -0.1   49.7
```

Their inverse gives the strains for a pressure of 1 GPa as -0.4804, -0.4645, -0.7589, -0.0001, -0.0004, -0.0660%. Through p, ε∞ then changes by 0.00729, 0.00709 and 0.00739 along x, y and z, and over 2n that is 0.00221, 0.00213 and 0.00222 in the index for each GPa.

Sound bends light in proportion to n⁶p²/ρv³. The density ρ is 1777 kg/m³, and the speed v of a compression along each axis, taken as √(C/ρ) with that axis's own constant, is 9425, 9276 and 7772 m/s. With the light's polarisation as rows and the sound's direction as columns, the figures in 10⁻¹⁵ s³/kg are:

```
0.01  0.06  0.12
0.02  0.00  0.19
0.01  0.01  0.24
```

That leaves out the coupling to shear waves along an axis of low symmetry.

The error bars are numerical, and rounded up. They leave out the functional's own error, which is usually the larger, and all effects of temperature.

These are this log's own runs. The modes and the unstrained crystal's tensors are from those of the earlier logs, whose wall times name their builds.

```
Our DFT code, r²SCAN+rVV10, the stress and forces of a strained cell: 60 atoms (P1 at rest), 6×4×2 k-points, 500 eV, 10 s (median of 12 runs) on one NVIDIA H100 GPU
Our DFT code, r²SCAN, ε∞ of a strained cell: 60 atoms (P1 at rest), 5×3×2 k-points, 500 eV, 49 s (median of 12 runs) on one NVIDIA H100 GPU; the unmoved cell's ε∞ took 4 s, but in a newer build
Our DFT code, r²SCAN, ε∞ of a strained cell, from a finer mesh: 60 atoms (P1 at rest), 6×4×2 k-points, 500 eV, 65 s (median of 2 runs) on one NVIDIA H100 GPU
```
